# Powder patterns and thermal motion: Yb5Tl3F24, polymorph F1 (part 1 of 2)

DFT here is VASP in r²SCAN+rVV10.

The nominal charges in Yb5Tl3F24 are Yb +3, Tl +3 and F -1.

The phonons here are calculated in the learned interatomic potential that was used for the structure search.

A powder pattern is how a laboratory would recognise the phase. The lines' places follow from the cell by Bragg's law, λ = 2d sin θ, and their strengths from the structure factor F = Σ f·exp(−2π² g·U·g)·exp(2πi g·r), summed over the atoms. Here g is the reciprocal vector of length 1/d, r an atom's place, U its tensor of mean square displacements, and f its scattering strength. For X-rays f starts at the atomic number and falls with sin θ/λ, and for neutrons it's a fixed length, which doesn't grow with the atomic number. Both come from standard tables for neutral, natural atoms. The wavelength is set to λ = 1.5406 Å (copper Kα₁) throughout.

Polymorph F1 is an ensemble of orderings. Patterns were simulated for ordering S6 (Cm, 32 atoms), ordering F1-3 (P1, 32 atoms), ordering S521 (P1, 32 atoms), ordering F1-2 (Cm, 32 atoms) and ordering F1-5 (Cm, 32 atoms), which stand for 42%, 20%, 19%, 14% and 5% of its weight at 300 K, each for itself and for any uncalculated orderings that are assigned to it. The drawn pattern is their sum with those weights. Each is a periodic ordering, so disorder within a crystal isn't included.

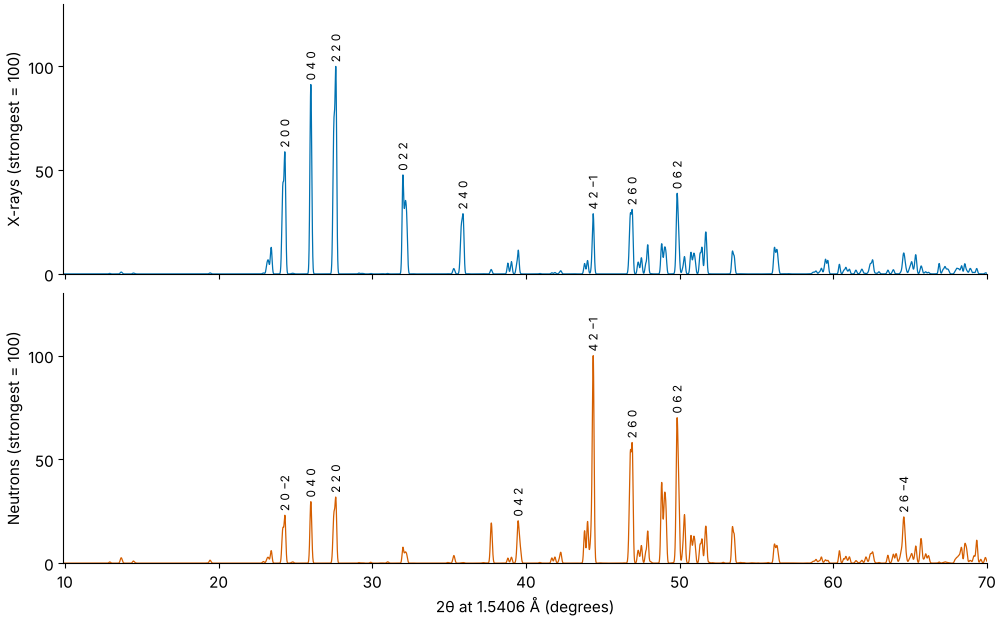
The calculated powder pattern of ordering S6, ordering F1-3, ordering S521, ordering F1-2 and ordering F1-5, added by their weights as separate crystallites, for X-rays (top) and neutrons (bottom). Lines are given a full width of 0.12°, and some strong peaks are labelled, in the conventional cell of ordering S6, by the reflection that adds the most at their top.

## Ordering S6

DFT's static cell, in Cm, has a = 8.976, b = 13.599 and c = 7.592 Å, with α = 90.0°, β = 126.2° and γ = 90.0°. The thermal strain comes from the learned potential's phonons in twelve strained cells. To first order it is the elastic compliance times Σ E·γ/V, where E is a mode's energy with its zero-point part, γ its Grüneisen tensor and V the volume. At 300 K that gives 1.56%, 0.57% and 0.53% along a, b and c. The cell then has a = 9.116, b = 13.677 and c = 7.630 Å, with α = 90.0°, β = 126.6° and γ = 90.0°, which is 2.1% larger in volume. The fractional coordinates are left as DFT's.

### Thermal motion

An atom of mass m has U = Σ E·e·e*/(m·ω²), averaged over the mesh's wave vectors and summed over the branches, where E is a mode's energy with its zero-point part and e the atom's part of its eigenvector. These come from the learned potential's harmonic phonons, on a mesh of 8×8×8. A finite mesh misses a little of the longest waves' motion. At 300 K the distinct sites have the following, in Å², with B = 8π²U for the mean.

| Element and Wyckoff letter | x | y | z | Least U | Middle | Greatest | Mean U | B |
| --- | --- | --- | --- | --- | --- | --- | --- | --- |
| F b | 0.6096 | 0.3409 | 0.1671 | 0.0065 | 0.0072 | 0.0121 | 0.0086 | 0.68 |
| F a | 0.8762 | 0.0000 | 0.9738 | 0.0060 | 0.0121 | 0.0149 | 0.0110 | 0.87 |
| F b | 0.4448 | 0.4085 | 0.3360 | 0.0060 | 0.0071 | 0.0116 | 0.0082 | 0.65 |
| F b | 0.1112 | 0.3440 | 0.1659 | 0.0061 | 0.0074 | 0.0115 | 0.0083 | 0.66 |
| F a | 0.3880 | 0.0000 | 0.9648 | 0.0056 | 0.0119 | 0.0130 | 0.0102 | 0.80 |
| F b | 0.3035 | 0.2503 | 0.0179 | 0.0059 | 0.0110 | 0.0153 | 0.0107 | 0.85 |
| F b | 0.9400 | 0.4080 | 0.3306 | 0.0068 | 0.0075 | 0.0121 | 0.0088 | 0.69 |
| F a | 0.7732 | 0.0000 | 0.4700 | 0.0058 | 0.0104 | 0.0160 | 0.0107 | 0.85 |
| F b | 0.4157 | 0.2507 | 0.5332 | 0.0059 | 0.0123 | 0.0129 | 0.0104 | 0.82 |
| F b | 0.5787 | 0.4064 | 0.8372 | 0.0059 | 0.0080 | 0.0109 | 0.0083 | 0.65 |
| F b | 0.2458 | 0.1554 | 0.6679 | 0.0058 | 0.0077 | 0.0109 | 0.0081 | 0.64 |
| F b | 0.2450 | 0.3448 | 0.6649 | 0.0059 | 0.0079 | 0.0106 | 0.0081 | 0.64 |
| F a | 0.2850 | 0.0000 | 0.4826 | 0.0060 | 0.0111 | 0.0148 | 0.0107 | 0.84 |
| F b | 0.0794 | 0.4055 | 0.8335 | 0.0058 | 0.0073 | 0.0105 | 0.0079 | 0.62 |
| Yb a | 0.6855 | 0.0000 | 0.1310 | 0.0037 | 0.0041 | 0.0069 | 0.0049 | 0.39 |
| Yb a | 0.1364 | 0.0000 | 0.6357 | 0.0039 | 0.0044 | 0.0070 | 0.0051 | 0.40 |
| Yb b | 0.0010 | 0.2509 | 0.8686 | 0.0039 | 0.0043 | 0.0070 | 0.0051 | 0.40 |
| Yb a | 0.6316 | 0.0000 | 0.6287 | 0.0039 | 0.0043 | 0.0072 | 0.0051 | 0.41 |
| Tl a | 0.1779 | 0.0000 | 0.1352 | 0.0037 | 0.0044 | 0.0067 | 0.0050 | 0.39 |
| Tl b | 0.0475 | 0.2502 | 0.3657 | 0.0037 | 0.0043 | 0.0063 | 0.0048 | 0.38 |

| T (K) | Mean U of F | Mean U of Yb | Mean U of Tl |
| --- | --- | --- | --- |
| 0 | 0.0035 | 0.0009 | 0.0008 |
| 100 | 0.0045 | 0.0019 | 0.0018 |
| 200 | 0.0066 | 0.0034 | 0.0033 |
| 300 | 0.0091 | 0.0050 | 0.0048 |
| 400 | 0.0117 | 0.0067 | 0.0064 |
| 600 | 0.0171 | 0.0100 | 0.0096 |
| 900 | 0.0254 | 0.0149 | 0.0143 |

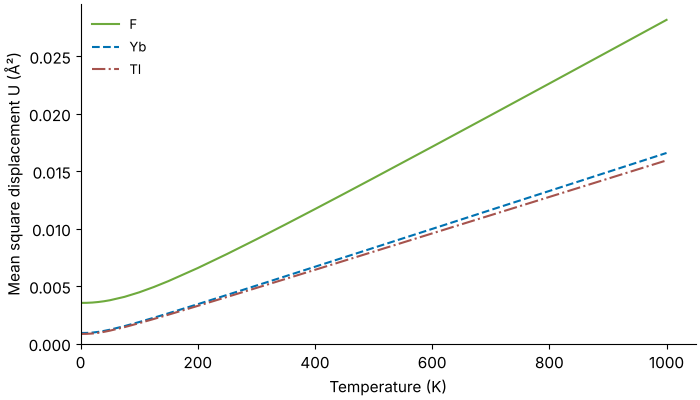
The harmonic mean square displacement along one direction in ordering S6, averaged over directions and over each element's atoms. What remains at 0 K is zero-point motion.

### The strongest X-ray line, worked through

For 0 2 2, d = 2.7950 Å, so 2θ = 32.00° and sin θ/λ = 0.1789 per Å. Each element's sum is over its atoms in the calculated cell of 32, and holds their phases and thermal factors.

| Element | f (electrons) | Sum, real part | Imaginary part |
| --- | --- | --- | --- |
| F | 7.07 | −0.026 | −7.817 |
| Yb | 60.77 | −0.094 | 4.928 |
| Tl | 70.51 | 0.105 | 2.948 |

Adding f times each sum gives |F| = 452.0 electrons. The line's strength is |F|² times the number of equivalent reflections, 4, times the Lorentz and polarisation factor (1 + cos²2θ)/(sin²θ·cos θ) = 23.5. Neutrons have the same form without the factor 1 + cos²2θ.

### Lines

From 2θ = 3.1° to 70°, 72 distinct reflections reach 1% of the strongest for X-rays or for neutrons. Reflections that overlap are listed apart.

| h k l | d (Å) | 2θ (°) | Equivalents | X-ray F (electrons) | X-ray strength (strongest = 100) | Neutron F (fm) | Neutron strength (strongest = 100) |
| --- | --- | --- | --- | --- | --- | --- | --- |
| 1 1 −1 | 6.4460 | 13.73 | 4 | 11.1 | 0.4 | 4.4 | 1.1 |
| 0 0 1 | 6.1249 | 14.45 | 2 | 25.4 | 0.8 | 9.7 | 2.4 |
| 0 2 1 | 4.5624 | 19.44 | 4 | 19.9 | 0.6 | 9.0 | 2.3 |
| 2 2 −1 | 3.7927 | 23.44 | 4 | 158.8 | 23.9 | 26.9 | 14.3 |
| 2 0 0 | 3.6589 | 24.31 | 2 | 337.3 | 50.0 | 50.0 | 23.0 |
| 2 0 −2 | 3.6544 | 24.34 | 2 | 335.1 | 49.2 | 52.8 | 25.6 |
| 0 4 0 | 3.4192 | 26.04 | 2 | 506.1 | 97.3 | 69.8 | 39.3 |
| 2 2 0 | 3.2261 | 27.63 | 4 | 352.8 | 83.4 | 49.4 | 35.2 |
| 2 2 −2 | 3.2230 | 27.65 | 4 | 351.7 | 82.7 | 45.8 | 30.1 |
| 0 2 2 | 2.7950 | 32.00 | 4 | 452.0 | 100.0 | 42.9 | 20.1 |
| 2 0 1 | 2.5435 | 35.26 | 2 | 90.2 | 1.6 | 23.1 | 2.4 |
| 2 0 −3 | 2.5405 | 35.30 | 2 | 95.5 | 1.8 | 23.8 | 2.6 |
| 2 4 0 | 2.4982 | 35.92 | 4 | 255.3 | 24.8 | 3.4 | 0.1 |
| 2 4 −2 | 2.4967 | 35.94 | 4 | 251.5 | 24.0 | 7.9 | 0.6 |
| 2 2 1 | 2.3839 | 37.70 | 4 | 66.5 | 1.5 | 37.6 | 11.4 |
| 2 2 −3 | 2.3814 | 37.74 | 4 | 46.8 | 0.7 | 42.3 | 14.4 |
| 0 4 2 | 2.2812 | 39.47 | 4 | 33.9 | 0.4 | 62.9 | 29.4 |
| 4 0 −2 | 2.2790 | 39.51 | 2 | 395.6 | 24.1 | 70.1 | 18.3 |
| 4 0 −1 | 2.1368 | 42.26 | 2 | 112.4 | 1.7 | 48.7 | 7.8 |
| 4 0 −3 | 2.1350 | 42.30 | 2 | 106.8 | 1.5 | 41.9 | 5.8 |
| 2 4 1 | 2.0408 | 44.35 | 4 | 186.8 | 8.3 | 75.7 | 34.7 |
| 4 2 −1 | 2.0396 | 44.38 | 4 | 226.9 | 12.2 | 92.0 | 51.1 |
| 2 4 −3 | 2.0392 | 44.39 | 4 | 192.3 | 8.8 | 74.7 | 33.7 |
| 2 6 −1 | 2.0387 | 44.40 | 4 | 54.4 | 0.7 | 61.7 | 23.0 |
| 4 2 −3 | 2.0380 | 44.42 | 4 | 243.6 | 14.1 | 89.9 | 48.7 |
| 2 6 0 | 1.9347 | 46.92 | 4 | 376.9 | 29.8 | 114.3 | 71.7 |
| 2 6 −2 | 1.9341 | 46.94 | 4 | 375.8 | 29.6 | 110.7 | 67.2 |
| 4 4 −2 | 1.8964 | 47.93 | 4 | 391.6 | 30.6 | 89.1 | 42.0 |
| 2 0 2 | 1.8642 | 48.81 | 2 | 431.1 | 17.8 | 151.8 | 59.1 |
| 2 0 −4 | 1.8624 | 48.86 | 2 | 432.6 | 17.9 | 152.6 | 59.6 |
| 0 6 2 | 1.8285 | 49.83 | 4 | 501.0 | 45.9 | 142.0 | 100.0 |
| 4 4 −1 | 1.8121 | 50.31 | 4 | 230.9 | 9.5 | 78.0 | 29.7 |
| 4 4 −3 | 1.8110 | 50.35 | 4 | 221.7 | 8.8 | 83.1 | 33.6 |
| 2 2 2 | 1.7985 | 50.72 | 4 | 268.9 | 12.7 | 63.6 | 19.5 |
| 2 2 −4 | 1.7969 | 50.77 | 4 | 265.5 | 12.4 | 65.3 | 20.5 |
| 4 2 0 | 1.7673 | 51.68 | 4 | 364.6 | 22.4 | 71.8 | 24.1 |
| 4 2 −4 | 1.7653 | 51.74 | 4 | 360.6 | 21.8 | 72.0 | 24.1 |
| 0 8 0 | 1.7096 | 53.56 | 2 | 472.8 | 17.3 | 125.5 | 34.7 |
| 2 4 2 | 1.6367 | 56.15 | 4 | 320.4 | 14.3 | 56.7 | 13.1 |
| 2 4 −4 | 1.6355 | 56.20 | 4 | 320.0 | 14.2 | 55.0 | 12.3 |
| 4 6 −1 | 1.5590 | 59.22 | 4 | 150.9 | 2.8 | 35.7 | 4.8 |
| 4 6 −3 | 1.5583 | 59.25 | 4 | 163.6 | 3.3 | 30.7 | 3.5 |
| 2 8 0 | 1.5489 | 59.65 | 4 | 241.0 | 7.1 | 21.2 | 1.7 |
| 2 8 −2 | 1.5485 | 59.66 | 4 | 238.5 | 6.9 | 23.2 | 2.0 |
| 0 0 4 | 1.5312 | 60.41 | 2 | 415.9 | 10.2 | 94.3 | 16.2 |
| 4 0 −5 | 1.5197 | 60.91 | 2 | 131.9 | 1.0 | 8.8 | 0.1 |
| 0 8 2 | 1.4928 | 62.13 | 4 | 11.0 | 0.0 | 32.3 | 3.7 |
| 4 2 1 | 1.4853 | 62.48 | 4 | 183.0 | 3.7 | 34.2 | 4.1 |
| 4 2 −5 | 1.4835 | 62.56 | 4 | 177.8 | 3.5 | 37.7 | 4.9 |
| 6 2 −3 | 1.4832 | 62.58 | 4 | 297.6 | 9.7 | 47.5 | 7.8 |
| 6 0 −2 | 1.4751 | 62.96 | 2 | 157.1 | 1.3 | 15.1 | 0.4 |
| 6 0 −4 | 1.4742 | 63.00 | 2 | 146.3 | 1.2 | 18.1 | 0.6 |
| 2 0 3 | 1.4521 | 64.08 | 2 | 30.3 | 0.0 | 70.9 | 8.4 |
| 2 0 −5 | 1.4509 | 64.13 | 2 | 42.6 | 0.1 | 60.0 | 6.0 |
| 2 6 2 | 1.4430 | 64.53 | 4 | 240.9 | 5.9 | 61.8 | 12.7 |
| 2 6 −4 | 1.4422 | 64.57 | 4 | 238.5 | 5.8 | 64.6 | 13.8 |
| 6 2 −2 | 1.4419 | 64.58 | 4 | 197.1 | 4.0 | 59.8 | 11.8 |
| 6 2 −4 | 1.4411 | 64.62 | 4 | 201.5 | 4.1 | 54.6 | 9.8 |
| 4 6 0 | 1.4268 | 65.35 | 4 | 319.8 | 10.2 | 58.3 | 11.1 |
| 4 6 −4 | 1.4257 | 65.41 | 4 | 316.9 | 10.0 | 59.6 | 11.5 |
| 2 2 3 | 1.4204 | 65.68 | 4 | 135.4 | 1.8 | 58.6 | 11.1 |
| 2 2 −5 | 1.4193 | 65.74 | 4 | 145.2 | 2.1 | 57.4 | 10.6 |
| 2 8 1 | 1.4189 | 65.76 | 4 | 123.2 | 1.5 | 36.6 | 4.3 |
| 2 8 −3 | 1.4184 | 65.79 | 4 | 128.0 | 1.6 | 36.0 | 4.2 |
| 0 4 4 | 1.3975 | 66.90 | 4 | 342.0 | 11.1 | 21.4 | 1.4 |
| 4 4 1 | 1.3902 | 67.30 | 4 | 109.7 | 1.1 | 12.2 | 0.5 |
| 4 4 −5 | 1.3887 | 67.38 | 4 | 129.6 | 1.6 | 12.2 | 0.5 |
| 4 8 −2 | 1.3676 | 68.56 | 4 | 327.3 | 9.6 | 77.3 | 18.2 |
| 6 0 −1 | 1.3617 | 68.90 | 2 | 276.4 | 3.4 | 39.5 | 2.4 |
| 6 0 −5 | 1.3603 | 68.98 | 2 | 276.0 | 3.4 | 34.6 | 1.8 |
| 6 4 −2 | 1.3544 | 69.32 | 4 | 192.2 | 3.2 | 70.9 | 15.1 |
| 6 4 −4 | 1.3537 | 69.36 | 4 | 184.7 | 3.0 | 76.7 | 17.6 |

## Ordering F1-3

DFT's static cell, in P1, has a = 7.596, b = 7.596 and c = 8.184 Å, with α = 109.4°, β = 109.4° and γ = 106.5°. The thermal strain comes from the learned potential's phonons in twelve strained cells. To first order it is the elastic compliance times Σ E·γ/V, where E is a mode's energy with its zero-point part, γ its Grüneisen tensor and V the volume. At 300 K that gives 0.50%, 0.52% and 0.85% along a, b and c. The cell then has a = 7.633, b = 7.635 and c = 8.254 Å, with α = 109.6°, β = 109.7° and γ = 105.7°, which is 2.0% larger in volume. The fractional coordinates are left as DFT's.

### Thermal motion

An atom of mass m has U = Σ E·e·e*/(m·ω²), averaged over the mesh's wave vectors and summed over the branches, where E is a mode's energy with its zero-point part and e the atom's part of its eigenvector. These come from the learned potential's harmonic phonons, on a mesh of 8×8×8. A finite mesh misses a little of the longest waves' motion. At 300 K the distinct sites have the following, in Å², with B = 8π²U for the mean.

| Element and Wyckoff letter | x | y | z | Least U | Middle | Greatest | Mean U | B |
| --- | --- | --- | --- | --- | --- | --- | --- | --- |
| F a | 0.9493 | 0.7885 | 0.6880 | 0.0057 | 0.0078 | 0.0114 | 0.0083 | 0.66 |
| F a | 0.8848 | 0.9081 | 0.0014 | 0.0060 | 0.0116 | 0.0149 | 0.0109 | 0.86 |
| F a | 0.8442 | 0.5129 | 0.8118 | 0.0058 | 0.0072 | 0.0108 | 0.0079 | 0.63 |
| F a | 0.2636 | 0.0966 | 0.3140 | 0.0061 | 0.0072 | 0.0113 | 0.0082 | 0.65 |
| F a | 0.4507 | 0.2843 | 0.6906 | 0.0061 | 0.0077 | 0.0111 | 0.0083 | 0.65 |
| F a | 0.0286 | 0.6965 | 0.1847 | 0.0063 | 0.0072 | 0.0111 | 0.0082 | 0.65 |
| F a | 0.3846 | 0.4159 | 0.0006 | 0.0058 | 0.0108 | 0.0160 | 0.0109 | 0.86 |
| F a | 0.5472 | 0.5117 | 0.5006 | 0.0057 | 0.0113 | 0.0136 | 0.0102 | 0.81 |
| F a | 0.3480 | 0.0134 | 0.8192 | 0.0065 | 0.0080 | 0.0116 | 0.0087 | 0.69 |
| F a | 0.7607 | 0.6019 | 0.3140 | 0.0058 | 0.0080 | 0.0110 | 0.0083 | 0.65 |
| F a | 0.0587 | 0.0386 | 0.5019 | 0.0063 | 0.0123 | 0.0143 | 0.0110 | 0.87 |
| F a | 0.7787 | 0.3078 | 0.0017 | 0.0060 | 0.0117 | 0.0155 | 0.0111 | 0.87 |
| F a | 0.6667 | 0.1402 | 0.5006 | 0.0058 | 0.0120 | 0.0122 | 0.0100 | 0.79 |
| F a | 0.1580 | 0.6325 | 0.5021 | 0.0060 | 0.0111 | 0.0160 | 0.0110 | 0.87 |
| F a | 0.9912 | 0.1559 | 0.8202 | 0.0060 | 0.0071 | 0.0118 | 0.0083 | 0.65 |
| F a | 0.4005 | 0.7344 | 0.3113 | 0.0063 | 0.0084 | 0.0119 | 0.0089 | 0.70 |
| F a | 0.5895 | 0.9231 | 0.6844 | 0.0068 | 0.0079 | 0.0125 | 0.0091 | 0.72 |
| F a | 0.1750 | 0.3394 | 0.1908 | 0.0058 | 0.0074 | 0.0107 | 0.0080 | 0.63 |
| F a | 0.2603 | 0.7985 | 0.0014 | 0.0057 | 0.0115 | 0.0133 | 0.0102 | 0.80 |
| F a | 0.5354 | 0.2039 | 0.1897 | 0.0059 | 0.0081 | 0.0113 | 0.0085 | 0.67 |
| F a | 0.4855 | 0.6520 | 0.8110 | 0.0062 | 0.0079 | 0.0113 | 0.0085 | 0.67 |
| F a | 0.9051 | 0.2432 | 0.3191 | 0.0060 | 0.0070 | 0.0114 | 0.0081 | 0.64 |
| F a | 0.0899 | 0.4277 | 0.6911 | 0.0057 | 0.0071 | 0.0107 | 0.0078 | 0.62 |
| F a | 0.6710 | 0.8401 | 0.1825 | 0.0068 | 0.0073 | 0.0122 | 0.0088 | 0.69 |
| Yb a | 0.1853 | 0.0532 | 0.0046 | 0.0039 | 0.0044 | 0.0070 | 0.0051 | 0.40 |
| Yb a | 0.6812 | 0.5530 | 0.9983 | 0.0039 | 0.0043 | 0.0073 | 0.0051 | 0.40 |
| Yb a | 0.8041 | 0.4398 | 0.5034 | 0.0038 | 0.0043 | 0.0067 | 0.0049 | 0.39 |
| Yb a | 0.1335 | 0.5031 | 0.0004 | 0.0038 | 0.0042 | 0.0070 | 0.0050 | 0.39 |
| Yb a | 0.2534 | 0.3844 | 0.5023 | 0.0037 | 0.0041 | 0.0068 | 0.0049 | 0.39 |
| Tl a | 0.2988 | 0.9303 | 0.4997 | 0.0039 | 0.0046 | 0.0066 | 0.0050 | 0.40 |
| Tl a | 0.6417 | 0.0101 | 0.0026 | 0.0039 | 0.0046 | 0.0068 | 0.0051 | 0.40 |
| Tl a | 0.7575 | 0.8943 | 0.5008 | 0.0039 | 0.0046 | 0.0066 | 0.0050 | 0.40 |

| T (K) | Mean U of F | Mean U of Yb | Mean U of Tl |
| --- | --- | --- | --- |
| 0 | 0.0035 | 0.0009 | 0.0009 |
| 100 | 0.0045 | 0.0019 | 0.0018 |
| 200 | 0.0066 | 0.0034 | 0.0034 |
| 300 | 0.0091 | 0.0050 | 0.0050 |
| 400 | 0.0118 | 0.0066 | 0.0067 |
| 600 | 0.0172 | 0.0099 | 0.0100 |
| 900 | 0.0256 | 0.0148 | 0.0150 |

### The strongest X-ray line, worked through

For 0 0 2, d = 3.4253 Å, so 2θ = 25.99° and sin θ/λ = 0.1460 per Å. Each element's sum is over its atoms in the calculated cell of 32, and holds their phases and thermal factors.

| Element | f (electrons) | Sum, real part | Imaginary part |
| --- | --- | --- | --- |
| F | 7.63 | −3.163 | −0.065 |
| Yb | 62.94 | 4.961 | 0.112 |
| Tl | 73.23 | 2.976 | 0.039 |

Adding f times each sum gives |F| = 506.2 electrons. The line's strength is |F|² times the number of equivalent reflections, 2, times the Lorentz and polarisation factor (1 + cos²2θ)/(sin²θ·cos θ) = 36.7. Neutrons have the same form without the factor 1 + cos²2θ.

### Lines

From 2θ = 3.1° to 70°, 129 distinct reflections reach 1% of the strongest for X-rays or for neutrons. Reflections that overlap are listed apart.

| h k l | d (Å) | 2θ (°) | Equivalents | X-ray F (electrons) | X-ray strength (strongest = 100) | Neutron F (fm) | Neutron strength (strongest = 100) |
| --- | --- | --- | --- | --- | --- | --- | --- |
| 0 1 0 | 6.4778 | 13.66 | 2 | 29.5 | 1.3 | 11.9 | 7.1 |
| 1 0 0 | 6.4742 | 13.67 | 2 | 10.1 | 0.2 | 5.7 | 1.6 |
| 0 1 −1 | 6.4732 | 13.67 | 2 | 11.8 | 0.2 | 6.2 | 1.9 |
| 0 1 −2 | 3.8774 | 22.92 | 2 | 32.9 | 0.6 | 10.8 | 2.1 |
| 1 1 0 | 3.8241 | 23.24 | 2 | 149.8 | 11.1 | 23.9 | 10.1 |
| 1 1 −2 | 3.8222 | 23.25 | 2 | 150.2 | 11.1 | 23.9 | 10.1 |
| 0 2 −1 | 3.6740 | 24.21 | 2 | 337.2 | 51.5 | 52.6 | 45.3 |
| 2 0 −1 | 3.6731 | 24.21 | 2 | 341.9 | 53.0 | 51.2 | 43.0 |
| −2 1 1 | 3.5843 | 24.82 | 2 | 27.4 | 0.3 | 10.3 | 1.6 |
| 0 0 2 | 3.4253 | 25.99 | 2 | 506.2 | 100.0 | 69.9 | 69.9 |
| 0 2 0 | 3.2389 | 27.52 | 2 | 355.1 | 43.6 | 47.7 | 29.2 |
| 2 0 −2 | 3.2371 | 27.53 | 2 | 351.8 | 42.8 | 49.6 | 31.5 |
| 2 0 0 | 3.2371 | 27.53 | 2 | 352.2 | 42.8 | 49.5 | 31.5 |
| 0 2 −2 | 3.2366 | 27.54 | 2 | 355.2 | 43.6 | 47.6 | 29.1 |
| 2 −2 0 | 3.0432 | 29.33 | 2 | 49.9 | 0.8 | 10.0 | 1.1 |
| 2 −1 1 | 2.8804 | 31.02 | 2 | 20.4 | 0.1 | 11.6 | 1.4 |
| −2 2 1 | 2.7818 | 32.15 | 2 | 450.4 | 50.3 | 41.6 | 16.6 |
| 2 −2 1 | 2.7804 | 32.17 | 2 | 449.9 | 50.1 | 41.4 | 16.4 |
| 1 −3 1 | 2.5396 | 35.31 | 2 | 82.8 | 1.4 | 24.2 | 4.7 |
| −3 1 1 | 2.5390 | 35.32 | 2 | 81.2 | 1.3 | 23.8 | 4.5 |
| 0 2 1 | 2.5064 | 35.80 | 2 | 255.2 | 12.8 | 3.6 | 0.1 |
| 2 0 −3 | 2.5051 | 35.82 | 2 | 260.7 | 13.3 | 4.9 | 0.2 |
| 2 0 1 | 2.5050 | 35.82 | 2 | 260.5 | 13.3 | 5.3 | 0.2 |
| 0 2 −3 | 2.5043 | 35.83 | 2 | 255.3 | 12.8 | 4.4 | 0.2 |
| 1 −3 0 | 2.3819 | 37.74 | 2 | 46.4 | 0.4 | 43.4 | 13.4 |
| −3 1 2 | 2.3810 | 37.75 | 2 | 65.1 | 0.7 | 37.7 | 10.1 |
| 1 −3 2 | 2.3805 | 37.76 | 2 | 46.7 | 0.4 | 43.9 | 13.7 |
| 3 −1 0 | 2.3805 | 37.76 | 2 | 65.4 | 0.7 | 37.8 | 10.2 |
| 2 2 −2 | 2.3037 | 39.07 | 2 | 392.7 | 24.9 | 62.3 | 25.9 |
| −2 2 2 | 2.2758 | 39.57 | 2 | 36.6 | 0.2 | 62.3 | 25.3 |
| 2 −2 2 | 2.2742 | 39.60 | 2 | 36.7 | 0.2 | 62.7 | 25.7 |
| 1 3 −2 | 2.1547 | 41.89 | 2 | 96.4 | 1.3 | 42.4 | 10.6 |
| 3 1 −2 | 2.1544 | 41.90 | 2 | 103.3 | 1.5 | 49.7 | 14.6 |
| 1 3 −1 | 2.0559 | 44.01 | 2 | 236.5 | 6.9 | 88.2 | 42.1 |
| 3 1 −1 | 2.0553 | 44.02 | 2 | 225.5 | 6.3 | 92.0 | 45.8 |
| 1 3 −3 | 2.0550 | 44.03 | 2 | 237.2 | 7.0 | 88.5 | 42.4 |
| 3 1 −3 | 2.0550 | 44.03 | 2 | 225.5 | 6.3 | 91.9 | 45.7 |
| 1 1 2 | 2.0464 | 44.22 | 2 | 38.4 | 0.2 | 64.8 | 22.5 |
| 1 1 −4 | 2.0456 | 44.24 | 2 | 38.5 | 0.2 | 65.5 | 23.0 |
| −1 3 1 | 2.0409 | 44.35 | 2 | 185.7 | 4.2 | 76.1 | 30.9 |
| −3 1 3 | 2.0400 | 44.37 | 2 | 185.1 | 4.2 | 76.9 | 31.5 |
| 3 −1 1 | 2.0394 | 44.38 | 2 | 184.4 | 4.1 | 76.8 | 31.5 |
| 1 −3 3 | 2.0392 | 44.39 | 2 | 185.9 | 4.2 | 75.7 | 30.6 |
| 0 2 2 | 1.9402 | 46.78 | 2 | 376.0 | 15.3 | 110.2 | 59.1 |
| 2 0 −4 | 1.9393 | 46.81 | 2 | 373.0 | 15.0 | 112.1 | 61.2 |
| 2 0 2 | 1.9393 | 46.81 | 2 | 373.7 | 15.1 | 111.9 | 61.0 |
| 0 2 −4 | 1.9387 | 46.82 | 2 | 376.1 | 15.3 | 109.8 | 58.6 |
| 2 2 0 | 1.9121 | 47.51 | 2 | 398.5 | 16.6 | 90.2 | 38.6 |
| 2 2 −4 | 1.9111 | 47.54 | 2 | 398.3 | 16.5 | 90.3 | 38.6 |
| 2 −4 1 | 1.8569 | 49.02 | 2 | 428.0 | 17.8 | 149.0 | 100.0 |
| −4 2 1 | 1.8566 | 49.03 | 2 | 422.8 | 17.4 | 147.7 | 98.2 |
| −2 2 3 | 1.8271 | 49.87 | 2 | 500.3 | 23.4 | 141.3 | 87.3 |
| 2 −2 3 | 1.8258 | 49.91 | 2 | 499.7 | 23.3 | 141.1 | 87.0 |
| 1 3 0 | 1.8245 | 49.95 | 2 | 214.6 | 4.3 | 81.0 | 28.6 |
| 3 1 0 | 1.8238 | 49.97 | 2 | 222.2 | 4.6 | 75.1 | 24.6 |
| 3 1 −4 | 1.8234 | 49.98 | 2 | 222.4 | 4.6 | 74.9 | 24.5 |
| 1 3 −4 | 1.8232 | 49.98 | 2 | 214.1 | 4.3 | 80.3 | 28.1 |
| 2 −4 0 | 1.7926 | 50.90 | 2 | 270.0 | 6.5 | 65.9 | 18.4 |
| −4 2 2 | 1.7921 | 50.91 | 2 | 275.4 | 6.8 | 65.5 | 18.1 |
| 2 −4 2 | 1.7918 | 50.92 | 2 | 269.2 | 6.5 | 65.7 | 18.3 |
| 4 −2 0 | 1.7917 | 50.93 | 2 | 275.2 | 6.7 | 65.5 | 18.1 |
| 0 4 −1 | 1.7747 | 51.45 | 2 | 370.1 | 11.9 | 74.7 | 23.2 |
| 0 4 −3 | 1.7739 | 51.47 | 2 | 369.6 | 11.9 | 74.4 | 23.0 |
| 4 0 −3 | 1.7739 | 51.47 | 2 | 372.4 | 12.1 | 75.4 | 23.6 |
| 4 0 −1 | 1.7739 | 51.47 | 2 | 372.1 | 12.0 | 75.0 | 23.3 |
| 0 0 4 | 1.7126 | 53.46 | 2 | 472.3 | 17.8 | 125.1 | 61.1 |
| 3 2 −4 | 1.6922 | 54.16 | 2 | 17.1 | 0.0 | 16.9 | 1.1 |
| 1 4 −3 | 1.6656 | 55.10 | 2 | 18.4 | 0.0 | 16.5 | 1.0 |
| −2 4 1 | 1.6331 | 56.29 | 2 | 318.8 | 7.2 | 54.9 | 10.8 |
| −4 2 3 | 1.6325 | 56.31 | 2 | 316.3 | 7.1 | 56.1 | 11.3 |
| 4 −2 1 | 1.6319 | 56.33 | 2 | 316.4 | 7.1 | 55.9 | 11.2 |
| 2 −4 3 | 1.6319 | 56.33 | 2 | 319.1 | 7.2 | 55.0 | 10.8 |
| 1 3 1 | 1.5678 | 58.86 | 2 | 156.4 | 1.6 | 29.1 | 2.8 |
| 3 1 1 | 1.5672 | 58.88 | 2 | 148.5 | 1.4 | 35.5 | 4.2 |
| 3 1 −5 | 1.5668 | 58.90 | 2 | 148.4 | 1.4 | 34.6 | 4.0 |
| 1 3 −5 | 1.5666 | 58.91 | 2 | 157.7 | 1.6 | 29.7 | 3.0 |
| 0 2 3 | 1.5528 | 59.48 | 2 | 240.6 | 3.6 | 22.9 | 1.7 |
| 2 0 −5 | 1.5522 | 59.51 | 2 | 245.5 | 3.8 | 23.4 | 1.8 |
| 2 0 3 | 1.5522 | 59.51 | 2 | 244.6 | 3.7 | 23.6 | 1.8 |
| 0 2 −5 | 1.5518 | 59.53 | 2 | 239.4 | 3.6 | 23.3 | 1.8 |
| 4 −4 0 | 1.5216 | 60.83 | 2 | 418.1 | 10.4 | 97.1 | 30.1 |
| 3 2 0 | 1.5176 | 61.01 | 2 | 13.9 | 0.0 | 18.2 | 1.1 |
| 3 3 −2 | 1.4988 | 61.85 | 2 | 288.4 | 4.8 | 45.5 | 6.4 |
| 3 3 −4 | 1.4984 | 61.87 | 2 | 288.8 | 4.8 | 45.7 | 6.5 |
| −2 2 4 | 1.4930 | 62.12 | 2 | 8.5 | 0.0 | 32.1 | 3.2 |
| 2 −2 4 | 1.4920 | 62.16 | 2 | 9.0 | 0.0 | 33.1 | 3.4 |
| 2 4 −3 | 1.4892 | 62.30 | 2 | 154.8 | 1.4 | 18.0 | 1.0 |
| 4 2 −3 | 1.4890 | 62.30 | 2 | 166.9 | 1.6 | 17.6 | 1.0 |
| 1 −5 1 | 1.4867 | 62.41 | 2 | 167.0 | 1.6 | 36.3 | 4.1 |
| 1 −5 3 | 1.4862 | 62.44 | 2 | 167.3 | 1.6 | 36.8 | 4.2 |
| −5 1 3 | 1.4861 | 62.44 | 2 | 175.5 | 1.7 | 32.6 | 3.3 |
| −5 1 1 | 1.4860 | 62.44 | 2 | 175.4 | 1.7 | 32.7 | 3.3 |
| 2 4 −2 | 1.4554 | 63.91 | 2 | 210.8 | 2.4 | 57.2 | 9.7 |
| 4 2 −2 | 1.4552 | 63.92 | 2 | 202.7 | 2.2 | 60.3 | 10.8 |
| 2 4 −4 | 1.4550 | 63.93 | 2 | 211.8 | 2.4 | 58.0 | 10.0 |
| 4 2 −4 | 1.4550 | 63.93 | 2 | 202.2 | 2.2 | 60.3 | 10.8 |
| 3 −5 1 | 1.4449 | 64.43 | 2 | 44.5 | 0.1 | 63.3 | 11.8 |
| −5 3 1 | 1.4447 | 64.44 | 2 | 32.5 | 0.1 | 73.5 | 15.8 |
| −2 4 2 | 1.4413 | 64.61 | 2 | 243.6 | 3.1 | 65.9 | 12.7 |
| −4 2 4 | 1.4408 | 64.64 | 2 | 247.6 | 3.2 | 64.5 | 12.1 |
| 4 −2 2 | 1.4402 | 64.67 | 2 | 246.9 | 3.2 | 64.6 | 12.2 |
| 2 −4 4 | 1.4401 | 64.67 | 2 | 242.6 | 3.1 | 66.4 | 12.9 |
| 0 4 1 | 1.4319 | 65.09 | 2 | 320.4 | 5.3 | 55.5 | 8.9 |
| 4 0 −5 | 1.4311 | 65.13 | 2 | 321.2 | 5.3 | 54.9 | 8.7 |
| 4 0 1 | 1.4311 | 65.13 | 2 | 321.3 | 5.3 | 55.0 | 8.7 |
| 0 4 −5 | 1.4307 | 65.15 | 2 | 319.8 | 5.2 | 55.7 | 8.9 |
| 1 4 −5 | 1.4306 | 65.16 | 2 | 19.8 | 0.0 | 18.9 | 1.0 |
| −1 3 3 | 1.4205 | 65.68 | 2 | 120.8 | 0.7 | 35.1 | 3.5 |
| −3 1 5 | 1.4200 | 65.70 | 2 | 120.6 | 0.7 | 35.8 | 3.7 |
| 3 −1 3 | 1.4196 | 65.72 | 2 | 119.6 | 0.7 | 36.2 | 3.7 |
| 1 −3 5 | 1.4193 | 65.74 | 2 | 121.6 | 0.7 | 34.9 | 3.5 |
| 3 −5 0 | 1.4141 | 66.01 | 2 | 136.7 | 0.9 | 56.0 | 8.9 |
| −5 3 2 | 1.4138 | 66.03 | 2 | 134.4 | 0.9 | 57.3 | 9.3 |
| 3 −5 2 | 1.4136 | 66.04 | 2 | 136.9 | 0.9 | 55.9 | 8.8 |
| 5 −3 0 | 1.4135 | 66.04 | 2 | 134.0 | 0.9 | 57.5 | 9.4 |
| −4 4 2 | 1.3909 | 67.26 | 2 | 342.7 | 5.6 | 21.8 | 1.3 |
| 4 −4 2 | 1.3902 | 67.30 | 2 | 342.6 | 5.6 | 22.2 | 1.4 |
| 2 2 2 | 1.3748 | 68.15 | 2 | 330.6 | 5.1 | 75.7 | 15.5 |
| 2 2 −6 | 1.3741 | 68.19 | 2 | 330.1 | 5.1 | 75.8 | 15.6 |
| 1 5 −3 | 1.3712 | 68.35 | 2 | 270.9 | 3.4 | 39.0 | 4.1 |
| 5 1 −3 | 1.3710 | 68.37 | 2 | 273.4 | 3.5 | 43.1 | 5.0 |
| 2 4 −1 | 1.3661 | 68.65 | 2 | 196.1 | 1.8 | 82.1 | 18.1 |
| 4 2 −1 | 1.3658 | 68.67 | 2 | 204.6 | 1.9 | 78.1 | 16.4 |
| 4 2 −5 | 1.3654 | 68.69 | 2 | 205.1 | 1.9 | 78.0 | 16.3 |
| 2 4 −5 | 1.3654 | 68.69 | 2 | 195.1 | 1.7 | 82.4 | 18.2 |
| 1 5 −2 | 1.3448 | 69.89 | 2 | 48.5 | 0.1 | 48.2 | 6.1 |
| 1 5 −4 | 1.3444 | 69.92 | 2 | 47.6 | 0.1 | 47.2 | 5.8 |
| 5 1 −2 | 1.3443 | 69.92 | 2 | 56.7 | 0.1 | 41.7 | 4.5 |
| 5 1 −4 | 1.3443 | 69.92 | 2 | 57.4 | 0.1 | 42.7 | 4.8 |

## Ordering S521

DFT's static cell, in P1, has a = 7.591, b = 7.597 and c = 8.196 Å, with α = 109.5°, β = 109.5° and γ = 106.2°. The thermal strain comes from the learned potential's phonons in twelve strained cells. To first order it is the elastic compliance times Σ E·γ/V, where E is a mode's energy with its zero-point part, γ its Grüneisen tensor and V the volume. At 300 K that gives 0.56%, 0.50% and 0.90% along a, b and c. The cell then has a = 7.633, b = 7.634 and c = 8.269 Å, with α = 109.8°, β = 109.9° and γ = 105.2°, which is 2.1% larger in volume. The fractional coordinates are left as DFT's.

### Thermal motion

An atom of mass m has U = Σ E·e·e*/(m·ω²), averaged over the mesh's wave vectors and summed over the branches, where E is a mode's energy with its zero-point part and e the atom's part of its eigenvector. These come from the learned potential's harmonic phonons, on a mesh of 8×8×8. A finite mesh misses a little of the longest waves' motion. At 300 K the distinct sites have the following, in Å², with B = 8π²U for the mean.

| Element and Wyckoff letter | x | y | z | Least U | Middle | Greatest | Mean U | B |
| --- | --- | --- | --- | --- | --- | --- | --- | --- |
| F a | 0.9435 | 0.7815 | 0.6797 | 0.0061 | 0.0079 | 0.0122 | 0.0087 | 0.69 |
| F a | 0.8815 | 0.9097 | 0.9984 | 0.0061 | 0.0117 | 0.0152 | 0.0110 | 0.87 |
| F a | 0.8477 | 0.5116 | 0.8105 | 0.0057 | 0.0072 | 0.0111 | 0.0080 | 0.63 |
| F a | 0.2643 | 0.0968 | 0.3179 | 0.0067 | 0.0074 | 0.0119 | 0.0087 | 0.68 |
| F a | 0.4517 | 0.2840 | 0.6899 | 0.0062 | 0.0075 | 0.0113 | 0.0084 | 0.66 |
| F a | 0.0317 | 0.6959 | 0.1809 | 0.0062 | 0.0072 | 0.0113 | 0.0082 | 0.65 |
| F a | 0.3894 | 0.4267 | 0.9984 | 0.0058 | 0.0116 | 0.0132 | 0.0102 | 0.80 |
| F a | 0.5464 | 0.5116 | 0.4992 | 0.0057 | 0.0111 | 0.0134 | 0.0101 | 0.79 |
| F a | 0.3461 | 0.0134 | 0.8173 | 0.0067 | 0.0079 | 0.0119 | 0.0088 | 0.70 |
| F a | 0.7610 | 0.5982 | 0.3101 | 0.0058 | 0.0081 | 0.0114 | 0.0085 | 0.67 |
| F a | 0.0572 | 0.0382 | 0.5016 | 0.0064 | 0.0119 | 0.0142 | 0.0108 | 0.85 |
| F a | 0.7723 | 0.3026 | 0.0014 | 0.0058 | 0.0108 | 0.0162 | 0.0109 | 0.86 |
| F a | 0.6673 | 0.1385 | 0.4986 | 0.0058 | 0.0121 | 0.0127 | 0.0102 | 0.80 |
| F a | 0.1586 | 0.6316 | 0.4998 | 0.0060 | 0.0115 | 0.0162 | 0.0112 | 0.89 |
| F a | 0.9913 | 0.1579 | 0.8186 | 0.0063 | 0.0080 | 0.0121 | 0.0088 | 0.69 |
| F a | 0.4021 | 0.7358 | 0.3126 | 0.0061 | 0.0081 | 0.0119 | 0.0087 | 0.69 |
| F a | 0.5902 | 0.9273 | 0.6891 | 0.0061 | 0.0086 | 0.0115 | 0.0088 | 0.69 |
| F a | 0.1762 | 0.3413 | 0.1892 | 0.0061 | 0.0083 | 0.0110 | 0.0085 | 0.67 |
| F a | 0.2803 | 0.8028 | 0.0012 | 0.0060 | 0.0116 | 0.0151 | 0.0109 | 0.86 |
| F a | 0.5344 | 0.2020 | 0.1875 | 0.0063 | 0.0074 | 0.0116 | 0.0084 | 0.67 |
| F a | 0.4882 | 0.6543 | 0.8107 | 0.0059 | 0.0073 | 0.0106 | 0.0080 | 0.63 |
| F a | 0.9022 | 0.2395 | 0.3120 | 0.0057 | 0.0072 | 0.0105 | 0.0078 | 0.62 |
| F a | 0.0900 | 0.4276 | 0.6876 | 0.0056 | 0.0071 | 0.0109 | 0.0079 | 0.62 |
| F a | 0.6760 | 0.8422 | 0.1832 | 0.0062 | 0.0070 | 0.0115 | 0.0083 | 0.65 |
| Yb a | 0.6832 | 0.5514 | 0.9971 | 0.0038 | 0.0042 | 0.0069 | 0.0050 | 0.39 |
| Yb a | 0.8002 | 0.4349 | 0.4983 | 0.0038 | 0.0042 | 0.0068 | 0.0049 | 0.39 |
| Yb a | 0.1366 | 0.5034 | 0.9986 | 0.0039 | 0.0043 | 0.0071 | 0.0051 | 0.40 |
| Yb a | 0.2535 | 0.3835 | 0.5027 | 0.0038 | 0.0043 | 0.0068 | 0.0050 | 0.39 |
| Yb a | 0.6352 | 0.0063 | 0.0013 | 0.0039 | 0.0042 | 0.0073 | 0.0051 | 0.40 |
| Tl a | 0.1801 | 0.0473 | 0.0023 | 0.0039 | 0.0047 | 0.0068 | 0.0051 | 0.41 |
| Tl a | 0.2966 | 0.9288 | 0.5003 | 0.0038 | 0.0044 | 0.0066 | 0.0050 | 0.39 |
| Tl a | 0.7551 | 0.8908 | 0.4979 | 0.0039 | 0.0049 | 0.0066 | 0.0051 | 0.41 |

| T (K) | Mean U of F | Mean U of Yb | Mean U of Tl |
| --- | --- | --- | --- |
| 0 | 0.0036 | 0.0009 | 0.0009 |
| 100 | 0.0045 | 0.0019 | 0.0019 |
| 200 | 0.0066 | 0.0034 | 0.0034 |
| 300 | 0.0092 | 0.0050 | 0.0051 |
| 400 | 0.0118 | 0.0067 | 0.0067 |
| 600 | 0.0173 | 0.0099 | 0.0100 |
| 900 | 0.0256 | 0.0149 | 0.0150 |

### The strongest X-ray line, worked through

For 0 0 2, d = 3.4272 Å, so 2θ = 25.98° and sin θ/λ = 0.1459 per Å. Each element's sum is over its atoms in the calculated cell of 32, and holds their phases and thermal factors.

| Element | f (electrons) | Sum, real part | Imaginary part |
| --- | --- | --- | --- |
| F | 7.63 | −3.130 | 0.007 |
| Yb | 62.95 | 4.963 | −0.025 |
| Tl | 73.24 | 2.976 | 0.006 |
